# The electronic structure of ZrBClO3, state by state

The nominal charges in ZrBClO3 are Zr +4, B +3, Cl -1 and O -2. A search with a learned interatomic potential found its low states, of which a few were chosen to stand for the rest. The states were relaxed in DFT (VASP 6.6.1, r²SCAN+rVV10, PAW, a cutoff of 600 eV, no spin-orbit coupling and no U), keeping their symmetry. They were picked by the potential's energies, as the lowest states of the close polymorphs and of some unlike ones, so some low states are left out. The relaxations used a coarser k-mesh than the final energies and bands. A structure is given by its space group, its conventional cell in Å and degrees, and one atom of each site, with its Wyckoff position and fractional coordinates. Wave vectors and meshes refer to the primitive cell that was calculated, which isn't always the one printed. An atom's neighbours are those within 1.2 times the distance of its nearest, with each distance scaled by the two atoms' covalent radii, and any within the sum of those radii.

S1, an ordered state, has 24 atoms in the cell that was calculated.
Its relaxation, from the learned potential's structure, with the volume in Å³/atom, the pressure in GPa, the largest force in eV/Å and the energy in meV/atom above the last step's:
14.950 +1.13 0.321 +1.17
14.703 +1.64 0.314 +1.21
14.825 -0.16 0.044 +0.06
14.893 +0.01 0.014 0.00
Relaxed:
Pnma; a 7.282, b 6.381, c 7.693, α 90.0, β 90.0, γ 90.0
Zr 4c 0.905 0.250 0.964
B 4c 0.295 0.750 0.656
Cl 4c 0.441 0.750 0.156
O 8d 0.137 0.074 0.074
O 4c 0.301 0.250 0.303
Zr has 7 Cl/O at 1.94–2.68 Å; B has 3 O at 1.33–1.38 Å.
By those neighbours, the Zr polyhedra share corners and edges with one another and form a three-dimensional network; no two B share an anion. All the bonds between cations and anions together form a three-dimensional network.

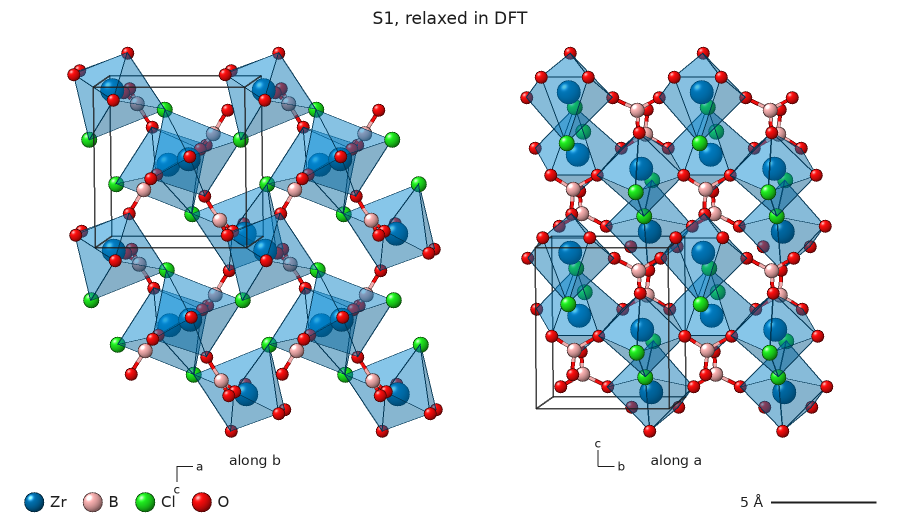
S1, relaxed in DFT, seen along b (left) and along a (right), with its conventional cell outlined. Polyhedra are drawn round Zr.

Volume 14.89 Å³/atom. Energy 0.0 meV/atom above DFT's lowest, where the learned potential had 0.0 above its own lowest of these.
On the final k-mesh, 4×3×3, the largest force is 0.024 eV/Å.
The gap is 4.28 eV, and the smallest direct one 4.37 eV.
The valence top lies at Γ, and is 71% O p and 26% Cl p. Its inverse masses along x, y and z are 0.30, 1.09 and 0.62 per electron mass.
The conduction bottom lies at k = (0.000, 0.000, 0.333) in the calculated cell's axes, and is 88% Zr d, 4% B p and 4% O p. Its inverse masses along x, y and z are 0.49, 0.25 and 0.45 per electron mass.
The relaxation and the bands in r²SCAN+rVV10 took 331 s on 60 CPU cores (Intel(R) Xeon(R) Processor).
In our DFT code, on that code's own k-mesh, r²SCAN without rVV10 gives a gap of 4.30 eV and the hybrid with 28.8% exact exchange 6.82 eV. That share is 1/ε∞, with ε∞ = 3.47 from r²SCAN's linear response for this state. Adding the shift gives 6.80 eV.
The bands nearest the valence top, in eV from it:
Γ: -0.82 -0.64 -0.58 -0.53 -0.35 -0.34 -0.26 0.00 4.37 4.50 4.69 4.87 5.26 5.38 5.44 5.65
X: -0.88 -0.88 -0.52 -0.52 -0.32 -0.32 -0.19 -0.19 4.42 4.42 4.92 4.92 5.35 5.35 5.67 5.67
S: -0.80 -0.80 -0.80 -0.80 -0.54 -0.54 -0.54 -0.54 4.56 4.56 4.56 4.56 5.29 5.29 5.29 5.29
Y: -0.80 -0.80 -0.61 -0.61 -0.55 -0.55 -0.46 -0.46 4.42 4.42 4.53 4.53 5.16 5.16 5.29 5.29
Z: -0.70 -0.70 -0.56 -0.56 -0.43 -0.43 -0.23 -0.23 4.28 4.28 5.08 5.08 5.39 5.39 5.66 5.66
U: -0.82 -0.82 -0.61 -0.61 -0.29 -0.29 -0.18 -0.18 4.52 4.52 4.99 4.99 5.37 5.37 5.52 5.52
R: -0.72 -0.72 -0.72 -0.72 -0.54 -0.54 -0.54 -0.54 4.62 4.62 4.62 4.62 5.24 5.24 5.24 5.24
T: -0.82 -0.82 -0.63 -0.63 -0.53 -0.53 -0.48 -0.48 4.37 4.37 4.73 4.73 5.13 5.13 5.43 5.43
0.1 of the way from Γ to X: -0.83 -0.65 -0.57 -0.53 -0.35 -0.34 -0.25 0.00 4.37 4.50 4.69 4.87 5.26 5.38 5.43 5.65
0.2 of the way from Γ to X: -0.84 -0.67 -0.57 -0.54 -0.35 -0.34 -0.25 -0.01 4.37 4.49 4.71 4.88 5.26 5.39 5.43 5.67
0.3 of the way from Γ to X: -0.86 -0.70 -0.56 -0.55 -0.36 -0.34 -0.24 -0.02 4.37 4.49 4.73 4.89 5.27 5.41 5.42 5.70
0.4 of the way from Γ to X: -0.81 -0.74 -0.57 -0.54 -0.37 -0.34 -0.24 -0.03 4.38 4.48 4.75 4.91 5.28 5.41 5.43 5.73
0.5 of the way from Γ to X: -0.79 -0.77 -0.59 -0.52 -0.37 -0.33 -0.24 -0.05 4.38 4.47 4.79 4.92 5.29 5.40 5.45 5.77
0.6 of the way from Γ to X: -0.84 -0.75 -0.59 -0.51 -0.37 -0.31 -0.25 -0.07 4.39 4.46 4.82 4.93 5.30 5.39 5.49 5.80
0.7 of the way from Γ to X: -0.89 -0.76 -0.58 -0.50 -0.37 -0.30 -0.25 -0.10 4.40 4.45 4.85 4.94 5.32 5.38 5.53 5.81
0.8 of the way from Γ to X: -0.94 -0.79 -0.56 -0.50 -0.36 -0.29 -0.24 -0.13 4.40 4.44 4.88 4.94 5.33 5.38 5.57 5.77
0.9 of the way from Γ to X: -0.93 -0.83 -0.54 -0.51 -0.34 -0.30 -0.22 -0.16 4.41 4.43 4.90 4.93 5.34 5.37 5.62 5.72
0.1 of the way from X to S: -0.88 -0.88 -0.53 -0.53 -0.33 -0.33 -0.20 -0.20 4.42 4.42 4.92 4.92 5.35 5.35 5.65 5.65
0.2 of the way from X to S: -0.89 -0.89 -0.54 -0.54 -0.36 -0.36 -0.21 -0.21 4.43 4.43 4.90 4.90 5.34 5.34 5.62 5.62
0.3 of the way from X to S: -0.90 -0.90 -0.57 -0.57 -0.40 -0.40 -0.23 -0.23 4.43 4.43 4.87 4.87 5.33 5.33 5.57 5.57
0.4 of the way from X to S: -0.90 -0.90 -0.60 -0.60 -0.46 -0.46 -0.25 -0.25 4.44 4.44 4.83 4.83 5.32 5.32 5.52 5.52
0.5 of the way from X to S: -0.90 -0.90 -0.64 -0.64 -0.52 -0.52 -0.28 -0.28 4.45 4.45 4.79 4.79 5.30 5.30 5.47 5.47
0.6 of the way from X to S: -0.90 -0.90 -0.66 -0.66 -0.59 -0.59 -0.32 -0.32 4.46 4.46 4.74 4.74 5.29 5.29 5.42 5.42
0.7 of the way from X to S: -0.88 -0.88 -0.66 -0.66 -0.65 -0.65 -0.37 -0.37 4.48 4.48 4.69 4.69 5.28 5.28 5.38 5.38
0.8 of the way from X to S: -0.86 -0.86 -0.71 -0.71 -0.64 -0.64 -0.42 -0.42 4.50 4.50 4.65 4.65 5.28 5.28 5.34 5.34
0.9 of the way from X to S: -0.83 -0.83 -0.76 -0.76 -0.59 -0.59 -0.48 -0.48 4.53 4.53 4.60 4.60 5.28 5.28 5.31 5.31
0.1 of the way from S to Y: -0.79 -0.79 -0.79 -0.79 -0.55 -0.55 -0.52 -0.52 4.55 4.55 4.57 4.57 5.27 5.27 5.31 5.31
0.2 of the way from S to Y: -0.78 -0.78 -0.77 -0.77 -0.56 -0.56 -0.51 -0.51 4.54 4.54 4.57 4.57 5.25 5.25 5.32 5.32
0.3 of the way from S to Y: -0.76 -0.76 -0.74 -0.74 -0.57 -0.57 -0.49 -0.49 4.52 4.52 4.57 4.57 5.24 5.24 5.33 5.33
0.4 of the way from S to Y: -0.75 -0.75 -0.71 -0.71 -0.58 -0.58 -0.48 -0.48 4.50 4.50 4.56 4.56 5.22 5.22 5.33 5.33
0.5 of the way from S to Y: -0.74 -0.74 -0.67 -0.67 -0.58 -0.58 -0.48 -0.48 4.48 4.48 4.56 4.56 5.20 5.20 5.33 5.33
0.6 of the way from S to Y: -0.74 -0.74 -0.65 -0.65 -0.57 -0.57 -0.47 -0.47 4.46 4.46 4.55 4.55 5.19 5.19 5.32 5.32
0.7 of the way from S to Y: -0.74 -0.74 -0.62 -0.62 -0.57 -0.57 -0.47 -0.47 4.44 4.44 4.54 4.54 5.18 5.18 5.30 5.30
0.8 of the way from S to Y: -0.76 -0.76 -0.61 -0.61 -0.56 -0.56 -0.46 -0.46 4.43 4.43 4.54 4.54 5.17 5.17 5.29 5.29
0.9 of the way from S to Y: -0.78 -0.78 -0.61 -0.61 -0.55 -0.55 -0.46 -0.46 4.42 4.42 4.53 4.53 5.17 5.17 5.29 5.29
0.1 of the way from Y to Γ: -0.80 -0.77 -0.64 -0.58 -0.55 -0.54 -0.52 -0.40 4.40 4.46 4.51 4.55 5.15 5.18 5.25 5.33
0.2 of the way from Y to Γ: -0.77 -0.75 -0.68 -0.58 -0.56 -0.53 -0.52 -0.35 4.39 4.49 4.51 4.58 5.15 5.20 5.23 5.39
0.3 of the way from Y to Γ: -0.73 -0.72 -0.71 -0.63 -0.53 -0.51 -0.49 -0.29 4.39 4.46 4.57 4.60 5.15 5.22 5.23 5.46
0.4 of the way from Y to Γ: -0.76 -0.71 -0.66 -0.64 -0.52 -0.48 -0.45 -0.24 4.41 4.44 4.62 4.64 5.16 5.25 5.25 5.52
0.5 of the way from Y to Γ: -0.80 -0.69 -0.65 -0.57 -0.51 -0.45 -0.41 -0.18 4.42 4.43 4.64 4.70 5.17 5.27 5.28 5.57
0.6 of the way from Y to Γ: -0.84 -0.67 -0.64 -0.51 -0.50 -0.41 -0.36 -0.13 4.41 4.45 4.65 4.76 5.19 5.30 5.31 5.60
0.7 of the way from Y to Γ: -0.86 -0.66 -0.62 -0.52 -0.43 -0.38 -0.32 -0.08 4.39 4.47 4.67 4.81 5.21 5.33 5.36 5.62
0.8 of the way from Y to Γ: -0.84 -0.65 -0.60 -0.52 -0.39 -0.36 -0.28 -0.04 4.38 4.49 4.68 4.84 5.24 5.36 5.40 5.64
0.9 of the way from Y to Γ: -0.83 -0.64 -0.58 -0.52 -0.36 -0.34 -0.26 -0.01 4.37 4.50 4.68 4.86 5.25 5.37 5.43 5.64
0.1 of the way from Γ to Z: -0.83 -0.64 -0.58 -0.52 -0.35 -0.34 -0.26 -0.01 4.37 4.49 4.70 4.88 5.26 5.38 5.44 5.65
0.2 of the way from Γ to Z: -0.83 -0.64 -0.57 -0.52 -0.36 -0.34 -0.26 -0.02 4.35 4.47 4.73 4.91 5.27 5.39 5.44 5.66
0.3 of the way from Γ to Z: -0.84 -0.64 -0.57 -0.51 -0.38 -0.35 -0.26 -0.04 4.33 4.44 4.77 4.95 5.28 5.40 5.44 5.67
0.4 of the way from Γ to Z: -0.85 -0.64 -0.56 -0.51 -0.40 -0.35 -0.27 -0.06 4.31 4.41 4.81 4.99 5.29 5.42 5.45 5.70
0.5 of the way from Γ to Z: -0.83 -0.64 -0.55 -0.50 -0.42 -0.36 -0.27 -0.09 4.29 4.38 4.87 5.03 5.30 5.42 5.46 5.72
0.6 of the way from Γ to Z: -0.79 -0.64 -0.54 -0.50 -0.46 -0.37 -0.27 -0.12 4.28 4.36 4.92 5.07 5.32 5.42 5.49 5.75
0.7 of the way from Γ to Z: -0.75 -0.65 -0.54 -0.49 -0.49 -0.38 -0.27 -0.15 4.27 4.33 4.97 5.09 5.34 5.42 5.53 5.78
0.8 of the way from Γ to Z: -0.72 -0.66 -0.55 -0.53 -0.47 -0.39 -0.26 -0.18 4.27 4.31 5.01 5.10 5.35 5.41 5.57 5.76
0.9 of the way from Γ to Z: -0.70 -0.68 -0.56 -0.56 -0.45 -0.41 -0.25 -0.21 4.28 4.30 5.05 5.10 5.37 5.40 5.61 5.71
0.1 of the way from Z to U: -0.70 -0.70 -0.57 -0.57 -0.42 -0.42 -0.23 -0.23 4.29 4.29 5.08 5.08 5.38 5.38 5.66 5.66
0.2 of the way from Z to U: -0.70 -0.70 -0.57 -0.57 -0.40 -0.40 -0.23 -0.23 4.30 4.30 5.07 5.07 5.38 5.38 5.64 5.64
0.3 of the way from Z to U: -0.70 -0.70 -0.58 -0.58 -0.37 -0.37 -0.23 -0.23 4.33 4.33 5.07 5.07 5.38 5.38 5.62 5.62
0.4 of the way from Z to U: -0.71 -0.71 -0.58 -0.58 -0.34 -0.34 -0.23 -0.23 4.36 4.36 5.05 5.05 5.38 5.38 5.60 5.60
0.5 of the way from Z to U: -0.72 -0.72 -0.59 -0.59 -0.32 -0.32 -0.22 -0.22 4.39 4.39 5.04 5.04 5.38 5.38 5.58 5.58
0.6 of the way from Z to U: -0.74 -0.74 -0.60 -0.60 -0.30 -0.30 -0.21 -0.21 4.43 4.43 5.03 5.03 5.37 5.37 5.56 5.56
0.7 of the way from Z to U: -0.76 -0.76 -0.60 -0.60 -0.29 -0.29 -0.20 -0.20 4.46 4.46 5.01 5.01 5.37 5.37 5.55 5.55
0.8 of the way from Z to U: -0.78 -0.78 -0.61 -0.61 -0.29 -0.29 -0.19 -0.19 4.49 4.49 5.00 5.00 5.37 5.37 5.53 5.53
0.9 of the way from Z to U: -0.80 -0.80 -0.61 -0.61 -0.29 -0.29 -0.18 -0.18 4.51 4.51 4.99 4.99 5.37 5.37 5.52 5.52
0.1 of the way from U to R: -0.82 -0.82 -0.62 -0.62 -0.30 -0.30 -0.18 -0.18 4.52 4.52 4.99 4.99 5.37 5.37 5.51 5.51
0.2 of the way from U to R: -0.82 -0.82 -0.62 -0.62 -0.32 -0.32 -0.21 -0.21 4.52 4.52 4.97 4.97 5.35 5.35 5.50 5.50
0.3 of the way from U to R: -0.82 -0.82 -0.63 -0.63 -0.35 -0.35 -0.24 -0.24 4.52 4.52 4.94 4.94 5.32 5.32 5.47 5.47
0.4 of the way from U to R: -0.82 -0.82 -0.64 -0.64 -0.40 -0.40 -0.28 -0.28 4.52 4.52 4.91 4.91 5.29 5.29 5.43 5.43
0.5 of the way from U to R: -0.83 -0.83 -0.65 -0.65 -0.44 -0.44 -0.34 -0.34 4.52 4.52 4.87 4.87 5.26 5.26 5.40 5.40
0.6 of the way from U to R: -0.84 -0.84 -0.65 -0.65 -0.48 -0.48 -0.39 -0.39 4.53 4.53 4.82 4.82 5.24 5.24 5.36 5.36
0.7 of the way from U to R: -0.83 -0.83 -0.65 -0.65 -0.51 -0.51 -0.45 -0.45 4.54 4.54 4.76 4.76 5.23 5.23 5.32 5.32
0.8 of the way from U to R: -0.80 -0.80 -0.66 -0.66 -0.53 -0.53 -0.49 -0.49 4.55 4.55 4.71 4.71 5.22 5.22 5.29 5.29
0.9 of the way from U to R: -0.76 -0.76 -0.69 -0.69 -0.54 -0.54 -0.52 -0.52 4.58 4.58 4.66 4.66 5.23 5.23 5.26 5.26
0.1 of the way from R to T: -0.74 -0.74 -0.70 -0.70 -0.54 -0.54 -0.53 -0.53 4.60 4.60 4.63 4.63 5.21 5.21 5.28 5.28
0.2 of the way from R to T: -0.76 -0.76 -0.68 -0.68 -0.55 -0.55 -0.52 -0.52 4.57 4.57 4.65 4.65 5.18 5.18 5.31 5.31
0.3 of the way from R to T: -0.78 -0.78 -0.67 -0.67 -0.55 -0.55 -0.52 -0.52 4.55 4.55 4.66 4.66 5.16 5.16 5.33 5.33
0.4 of the way from R to T: -0.80 -0.80 -0.66 -0.66 -0.55 -0.55 -0.51 -0.51 4.52 4.52 4.68 4.68 5.14 5.14 5.36 5.36
0.5 of the way from R to T: -0.82 -0.82 -0.65 -0.65 -0.55 -0.55 -0.50 -0.50 4.48 4.48 4.69 4.69 5.13 5.13 5.38 5.38
0.6 of the way from R to T: -0.85 -0.85 -0.64 -0.64 -0.54 -0.54 -0.50 -0.50 4.45 4.45 4.71 4.71 5.12 5.12 5.40 5.40
0.7 of the way from R to T: -0.86 -0.86 -0.64 -0.64 -0.54 -0.54 -0.49 -0.49 4.42 4.42 4.72 4.72 5.12 5.12 5.41 5.41
0.8 of the way from R to T: -0.84 -0.84 -0.64 -0.64 -0.54 -0.54 -0.49 -0.49 4.39 4.39 4.72 4.72 5.13 5.13 5.42 5.42
0.9 of the way from R to T: -0.83 -0.83 -0.64 -0.64 -0.53 -0.53 -0.48 -0.48 4.37 4.37 4.73 4.73 5.13 5.13 5.42 5.42
0.1 of the way from T to Z: -0.82 -0.82 -0.63 -0.63 -0.53 -0.53 -0.48 -0.48 4.37 4.37 4.74 4.74 5.14 5.14 5.43 5.43
0.2 of the way from T to Z: -0.80 -0.80 -0.61 -0.61 -0.53 -0.53 -0.49 -0.49 4.36 4.36 4.76 4.76 5.18 5.18 5.43 5.43
0.3 of the way from T to Z: -0.77 -0.77 -0.59 -0.59 -0.52 -0.52 -0.49 -0.49 4.35 4.35 4.79 4.79 5.22 5.22 5.43 5.43
0.4 of the way from T to Z: -0.74 -0.74 -0.58 -0.58 -0.49 -0.49 -0.49 -0.49 4.34 4.34 4.83 4.83 5.28 5.28 5.44 5.44
0.5 of the way from T to Z: -0.71 -0.71 -0.57 -0.57 -0.48 -0.48 -0.45 -0.45 4.32 4.32 4.89 4.89 5.33 5.33 5.46 5.46
0.6 of the way from T to Z: -0.70 -0.70 -0.57 -0.57 -0.47 -0.47 -0.39 -0.39 4.31 4.31 4.94 4.94 5.37 5.37 5.51 5.51
0.7 of the way from T to Z: -0.70 -0.70 -0.56 -0.56 -0.46 -0.46 -0.33 -0.33 4.30 4.30 4.99 4.99 5.38 5.38 5.56 5.56
0.8 of the way from T to Z: -0.70 -0.70 -0.56 -0.56 -0.44 -0.44 -0.28 -0.28 4.29 4.29 5.04 5.04 5.38 5.38 5.61 5.61
0.9 of the way from T to Z: -0.70 -0.70 -0.56 -0.56 -0.43 -0.43 -0.25 -0.25 4.29 4.29 5.07 5.07 5.39 5.39 5.65 5.65
0.1 of the way from X to U: -0.88 -0.88 -0.52 -0.52 -0.32 -0.32 -0.19 -0.19 4.42 4.42 4.92 4.92 5.35 5.35 5.66 5.66
0.2 of the way from X to U: -0.89 -0.89 -0.53 -0.53 -0.32 -0.32 -0.19 -0.19 4.43 4.43 4.93 4.93 5.35 5.35 5.65 5.65
0.3 of the way from X to U: -0.90 -0.90 -0.55 -0.55 -0.31 -0.31 -0.19 -0.19 4.44 4.44 4.93 4.93 5.35 5.35 5.64 5.64
0.4 of the way from X to U: -0.88 -0.88 -0.56 -0.56 -0.30 -0.30 -0.19 -0.19 4.46 4.46 4.94 4.94 5.35 5.35 5.62 5.62
0.5 of the way from X to U: -0.84 -0.84 -0.58 -0.58 -0.29 -0.29 -0.19 -0.19 4.47 4.47 4.96 4.96 5.35 5.35 5.60 5.60
0.6 of the way from X to U: -0.82 -0.82 -0.59 -0.59 -0.29 -0.29 -0.19 -0.19 4.49 4.49 4.97 4.97 5.36 5.36 5.58 5.58
0.7 of the way from X to U: -0.80 -0.80 -0.60 -0.60 -0.29 -0.29 -0.18 -0.18 4.50 4.50 4.98 4.98 5.36 5.36 5.55 5.55
0.8 of the way from X to U: -0.80 -0.80 -0.61 -0.61 -0.29 -0.29 -0.18 -0.18 4.51 4.51 4.98 4.98 5.37 5.37 5.54 5.54
0.9 of the way from X to U: -0.81 -0.81 -0.61 -0.61 -0.29 -0.29 -0.18 -0.18 4.52 4.52 4.99 4.99 5.37 5.37 5.53 5.53
0.1 of the way from Y to T: -0.80 -0.80 -0.61 -0.61 -0.55 -0.55 -0.46 -0.46 4.42 4.42 4.53 4.53 5.16 5.16 5.29 5.29
0.2 of the way from Y to T: -0.79 -0.79 -0.60 -0.60 -0.57 -0.57 -0.46 -0.46 4.43 4.43 4.53 4.53 5.17 5.17 5.30 5.30
0.3 of the way from Y to T: -0.77 -0.77 -0.61 -0.61 -0.58 -0.58 -0.47 -0.47 4.43 4.43 4.54 4.54 5.17 5.17 5.32 5.32
0.4 of the way from Y to T: -0.74 -0.74 -0.64 -0.64 -0.58 -0.58 -0.47 -0.47 4.42 4.42 4.56 4.56 5.17 5.17 5.33 5.33
0.5 of the way from Y to T: -0.72 -0.72 -0.68 -0.68 -0.57 -0.57 -0.47 -0.47 4.41 4.41 4.59 4.59 5.17 5.17 5.36 5.36
0.6 of the way from Y to T: -0.73 -0.73 -0.68 -0.68 -0.56 -0.56 -0.47 -0.47 4.40 4.40 4.63 4.63 5.16 5.16 5.38 5.38
0.7 of the way from Y to T: -0.79 -0.79 -0.66 -0.66 -0.55 -0.55 -0.48 -0.48 4.39 4.39 4.66 4.66 5.16 5.16 5.40 5.40
0.8 of the way from Y to T: -0.82 -0.82 -0.65 -0.65 -0.54 -0.54 -0.48 -0.48 4.38 4.38 4.70 4.70 5.15 5.15 5.41 5.41
0.9 of the way from Y to T: -0.82 -0.82 -0.64 -0.64 -0.53 -0.53 -0.48 -0.48 4.37 4.37 4.72 4.72 5.14 5.14 5.42 5.42
0.1 of the way from S to R: -0.79 -0.79 -0.79 -0.79 -0.54 -0.54 -0.54 -0.54 4.57 4.57 4.57 4.57 5.29 5.29 5.29 5.29
0.2 of the way from S to R: -0.79 -0.79 -0.79 -0.79 -0.54 -0.54 -0.54 -0.54 4.57 4.57 4.57 4.57 5.29 5.29 5.29 5.29
0.3 of the way from S to R: -0.78 -0.78 -0.78 -0.78 -0.53 -0.53 -0.53 -0.53 4.58 4.58 4.58 4.58 5.28 5.28 5.28 5.28
0.4 of the way from S to R: -0.76 -0.76 -0.76 -0.76 -0.53 -0.53 -0.53 -0.53 4.58 4.58 4.58 4.58 5.27 5.27 5.27 5.27
0.5 of the way from S to R: -0.75 -0.75 -0.75 -0.75 -0.53 -0.53 -0.53 -0.53 4.59 4.59 4.59 4.59 5.26 5.26 5.26 5.26
0.6 of the way from S to R: -0.74 -0.74 -0.74 -0.74 -0.53 -0.53 -0.53 -0.53 4.60 4.60 4.60 4.60 5.26 5.26 5.26 5.26
0.7 of the way from S to R: -0.73 -0.73 -0.73 -0.73 -0.54 -0.54 -0.54 -0.54 4.61 4.61 4.61 4.61 5.25 5.25 5.25 5.25
0.8 of the way from S to R: -0.72 -0.72 -0.72 -0.72 -0.54 -0.54 -0.54 -0.54 4.61 4.61 4.61 4.61 5.25 5.25 5.25 5.25
0.9 of the way from S to R: -0.72 -0.72 -0.72 -0.72 -0.54 -0.54 -0.54 -0.54 4.61 4.61 4.61 4.61 5.24 5.24 5.24 5.24
The density of states per eV and atom, smeared by 0.1 eV, against the energy in eV from the valence top. An orbital's share counts only what lies in the atoms' spheres. Energies with no states are left out. Columns: total, B s, B p, O p, Cl p, Zr s, Zr d.
-7.8: 0.02 0.00 0.00 0.01 0.00 0.00 0.00
-7.6: 0.16 0.02 0.00 0.09 0.00 0.00 0.01
-7.4: 0.07 0.01 0.00 0.04 0.00 0.00 0.00
-7.2: 0.32 0.05 0.01 0.17 0.00 0.01 0.02
-7.0: 0.06 0.01 0.00 0.03 0.00 0.00 0.00
-6.6: 0.07 0.01 0.00 0.04 0.00 0.00 0.00
-6.4: 0.47 0.08 0.01 0.26 0.00 0.01 0.02
-6.2: 0.44 0.08 0.00 0.25 0.00 0.01 0.02
-6.0: 0.10 0.01 0.01 0.06 0.00 0.00 0.01
-5.8: 0.52 0.01 0.07 0.30 0.00 0.02 0.03
-5.6: 0.93 0.02 0.14 0.55 0.01 0.03 0.05
-5.4: 0.59 0.01 0.09 0.35 0.00 0.01 0.02
-5.2: 0.60 0.00 0.09 0.36 0.00 0.01 0.02
-5.0: 0.03 0.00 0.00 0.02 0.00 0.00 0.00
-4.8: 0.11 0.00 0.02 0.06 0.00 0.00 0.00
-4.6: 0.36 0.00 0.05 0.21 0.00 0.00 0.01
-4.4: 0.41 0.00 0.05 0.22 0.00 0.00 0.01
-4.2: 0.49 0.00 0.05 0.26 0.00 0.00 0.01
-4.0: 0.25 0.00 0.02 0.13 0.00 0.00 0.01
-3.8: 0.38 0.00 0.03 0.19 0.01 0.00 0.01
-3.6: 0.22 0.00 0.02 0.11 0.00 0.00 0.01
-3.4: 0.07 0.00 0.01 0.04 0.00 0.00 0.00
-3.2: 0.42 0.00 0.01 0.19 0.04 0.01 0.03
-3.0: 1.05 0.00 0.02 0.52 0.07 0.02 0.07
-2.8: 1.04 0.00 0.02 0.51 0.07 0.02 0.06
-2.6: 0.71 0.00 0.01 0.31 0.07 0.01 0.03
-2.4: 0.45 0.00 0.01 0.18 0.06 0.01 0.02
-2.2: 0.77 0.00 0.01 0.34 0.08 0.01 0.03
-2.0: 0.52 0.00 0.01 0.23 0.06 0.00 0.02
-1.8: 0.67 0.00 0.01 0.34 0.06 0.00 0.02
-1.6: 0.84 0.00 0.01 0.41 0.09 0.00 0.02
-1.4: 0.84 0.00 0.00 0.41 0.10 0.00 0.02
-1.2: 1.18 0.00 0.01 0.49 0.19 0.00 0.02
-1.0: 1.19 0.00 0.01 0.45 0.23 0.00 0.01
-0.8: 1.14 0.00 0.00 0.49 0.20 0.00 0.01
-0.6: 1.22 0.00 0.00 0.49 0.24 0.00 0.01
-0.4: 0.88 0.00 0.00 0.34 0.19 0.00 0.01
-0.2: 0.36 0.00 0.00 0.15 0.07 0.00 0.00
0.0: 0.05 0.00 0.00 0.02 0.01 0.00 0.00
4.2: 0.08 0.00 0.00 0.00 0.00 0.00 0.04
4.4: 0.55 0.00 0.01 0.02 0.01 0.00 0.29
4.6: 0.46 0.00 0.01 0.02 0.01 0.00 0.24
4.8: 0.37 0.00 0.01 0.02 0.00 0.00 0.19
5.0: 0.24 0.00 0.01 0.02 0.00 0.00 0.13
5.2: 0.60 0.00 0.01 0.05 0.01 0.00 0.33
5.4: 0.71 0.00 0.01 0.07 0.01 0.00 0.39
5.6: 0.27 0.00 0.00 0.03 0.00 0.00 0.15
5.8: 0.25 0.00 0.00 0.02 0.00 0.00 0.14
6.0: 0.44 0.00 0.00 0.04 0.01 0.00 0.25
6.2: 0.45 0.00 0.01 0.03 0.01 0.01 0.25
6.4: 0.57 0.00 0.01 0.04 0.01 0.01 0.31
6.6: 0.61 0.00 0.01 0.04 0.01 0.01 0.34
6.8: 0.16 0.00 0.00 0.01 0.00 0.00 0.09
7.0: 0.26 0.00 0.00 0.03 0.00 0.00 0.14
7.2: 0.17 0.00 0.00 0.02 0.00 0.00 0.08
7.4: 0.32 0.00 0.00 0.05 0.00 0.00 0.15
7.6: 0.29 0.00 0.00 0.05 0.00 0.00 0.13
7.8: 0.29 0.01 0.01 0.03 0.01 0.00 0.11
8.0: 0.48 0.01 0.02 0.04 0.01 0.00 0.20
8.2: 0.60 0.01 0.03 0.05 0.02 0.00 0.25
8.4: 0.33 0.00 0.01 0.02 0.01 0.00 0.14
8.6: 0.16 0.00 0.01 0.02 0.00 0.00 0.05
8.8: 0.29 0.00 0.05 0.04 0.01 0.00 0.04
9.0: 0.56 0.00 0.10 0.10 0.01 0.00 0.06
9.2: 0.57 0.00 0.10 0.10 0.01 0.00 0.07
9.4: 0.40 0.00 0.07 0.07 0.01 0.00 0.05
9.6: 0.34 0.00 0.04 0.05 0.01 0.00 0.04
9.8: 0.21 0.00 0.01 0.02 0.01 0.01 0.02
10.0: 0.25 0.00 0.01 0.02 0.01 0.00 0.02
10.2: 0.30 0.00 0.01 0.02 0.01 0.00 0.02
10.4: 0.34 0.00 0.01 0.02 0.01 0.01 0.02
10.6: 0.36 0.00 0.01 0.02 0.01 0.01 0.02
10.8: 0.49 0.00 0.01 0.03 0.01 0.01 0.02
11.0: 0.36 0.00 0.01 0.02 0.01 0.02 0.02
11.2: 0.33 0.00 0.01 0.02 0.01 0.02 0.02
11.4: 0.39 0.00 0.01 0.02 0.01 0.02 0.02
11.6: 0.35 0.00 0.01 0.02 0.01 0.01 0.02
11.8: 0.38 0.00 0.01 0.02 0.01 0.03 0.02
12.0: 0.44 0.00 0.01 0.02 0.01 0.04 0.02
12.2: 0.37 0.00 0.01 0.02 0.01 0.04 0.02
12.4: 0.35 0.00 0.01 0.02 0.01 0.05 0.02
12.6: 0.33 0.00 0.01 0.02 0.01 0.04 0.02
12.8: 0.45 0.00 0.01 0.03 0.01 0.04 0.02
13.0: 0.54 0.00 0.01 0.03 0.02 0.08 0.03
13.2: 0.52 0.00 0.01 0.03 0.01 0.06 0.03
13.4: 0.42 0.00 0.01 0.03 0.01 0.04 0.02
13.6: 0.41 0.00 0.01 0.02 0.01 0.03 0.02
13.8: 0.54 0.01 0.01 0.03 0.01 0.03 0.03
14.0: 0.40 0.00 0.01 0.02 0.01 0.01 0.02

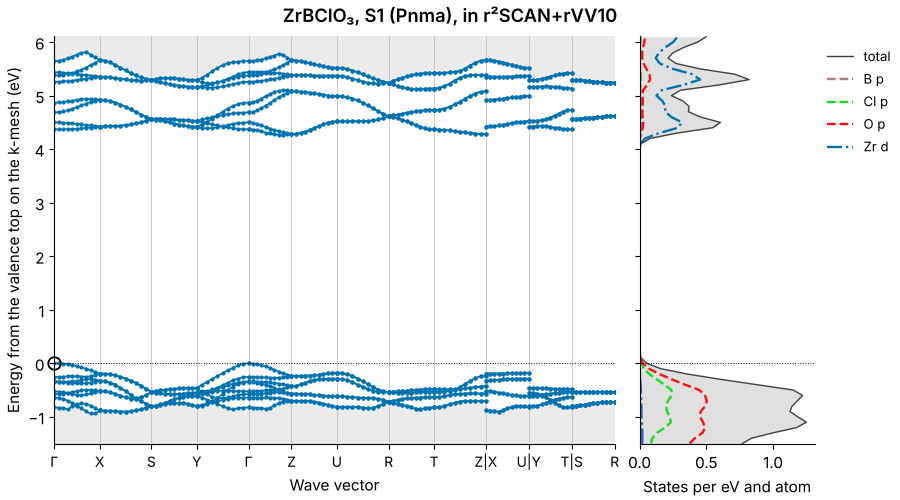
Bands and density of states of S1, in its cell of 24 atoms. The gap is 4.28 eV and indirect. The valence top lies at Γ with most weight on O p, and the conduction bottom at k = (0.00, 0.00, 0.33) in the calculated cell's axes with most on Zr d. Dots are calculated levels and lines join them in order of energy; only 16 bands round the valence top were kept, and any others lie in the grey areas. A ring marks the valence top.

S2, an ordered state, has 24 atoms in the cell that was calculated.
Its relaxation, from the learned potential's structure, with the volume in Å³/atom, the pressure in GPa, the largest force in eV/Å and the energy in meV/atom above the last step's:
15.024 +1.09 0.201 +0.72
15.295 +0.67 0.194 +0.90
14.993 +0.07 0.020 0.00
Relaxed:
P21/c; a 10.249, b 5.719, c 6.469, α 90.0, β 108.4, γ 90.0
Zr 4e 0.835 0.377 0.417
B 4e 0.132 0.417 0.067
Cl 4e 0.603 0.014 0.801
O 4e 0.841 0.451 0.746
O 4e 0.067 0.206 0.034
O 4e 0.160 0.549 0.907
Zr has 7 Cl/O at 2.11–2.34 Å; B has 3 O at 1.37–1.38 Å.
By those neighbours, the Zr polyhedra share edges with one another and form sheets; no two B share an anion. All the bonds between cations and anions together form sheets.

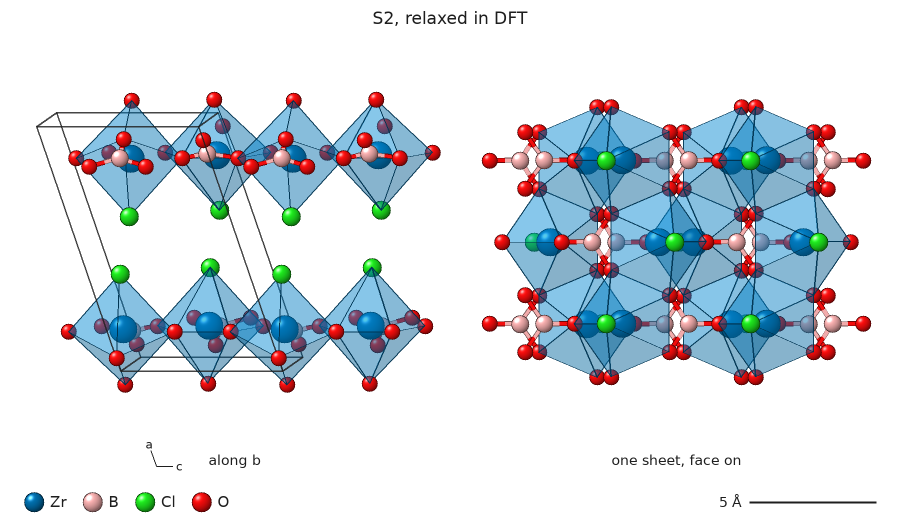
S2, relaxed in DFT, seen along b (left) and as one sheet, face on (right), with its conventional cell outlined. Polyhedra are drawn round Zr.

Volume 14.99 Å³/atom. Energy +19.6 meV/atom above DFT's lowest, where the learned potential had +18.8 above its own lowest of these.
On the final k-mesh, 4×4×3, the largest force is 0.024 eV/Å.
The gap is 4.27 eV, and direct.
The valence top lies at Y_2, and is 69% Cl p, 27% O p and 4% Zr d. Its inverse masses along x, y and z are 0.22, 0.00 and 1.05 per electron mass.
The conduction bottom lies at Y_2, and is 80% Zr d, 6% Cl p, 5% O p and 3% B p. Its inverse masses along x, y and z are 0.85, 0.89 and 0.44 per electron mass.
The relaxation and the bands in r²SCAN+rVV10 took 517 s on 60 CPU cores (Intel(R) Xeon(R) Processor).
In our DFT code, on that code's own k-mesh, r²SCAN without rVV10 gives a gap of 4.29 eV and the hybrid with 28.8% exact exchange 6.60 eV. That share is 1/ε∞, with ε∞ = 3.47 from r²SCAN's linear response for S1, since this one's own ε∞ wasn't calculated. Adding the shift gives 6.58 eV.
The bands nearest the valence top, in eV from it:
Γ: -0.82 -0.81 -0.72 -0.47 -0.26 -0.21 -0.02 -0.02 4.55 4.60 4.80 4.91 4.97 5.13 5.16 5.34
Z: -0.48 -0.48 -0.41 -0.41 -0.36 -0.36 -0.03 -0.03 4.75 4.75 4.86 4.86 5.26 5.26 5.32 5.32
D: -0.53 -0.53 -0.48 -0.48 -0.41 -0.41 -0.34 -0.34 4.53 4.53 4.68 4.68 4.97 4.97 5.21 5.21
B: -0.91 -0.91 -0.50 -0.50 -0.32 -0.32 -0.29 -0.29 4.47 4.47 4.71 4.71 4.73 4.73 5.05 5.05
A: -0.91 -0.91 -0.50 -0.50 -0.32 -0.32 -0.29 -0.29 4.47 4.47 4.71 4.71 4.73 4.73 5.05 5.05
E: -0.53 -0.53 -0.48 -0.48 -0.41 -0.41 -0.34 -0.34 4.53 4.53 4.68 4.68 4.97 4.97 5.21 5.21
C_2: -0.58 -0.58 -0.44 -0.44 -0.32 -0.32 0.00 0.00 4.75 4.75 4.85 4.85 5.27 5.27 5.35 5.35
Y_2: -0.81 -0.80 -0.53 -0.52 -0.31 -0.16 -0.01 0.01 4.28 4.88 4.90 4.96 5.00 5.00 5.16 5.29
0.5 of the way from Γ to Z: -0.61 -0.55 -0.48 -0.43 -0.33 -0.27 -0.02 -0.02 4.67 4.67 4.89 4.89 5.05 5.20 5.22 5.34
0.5 of the way from Z to D: -0.53 -0.53 -0.45 -0.45 -0.42 -0.42 -0.16 -0.16 4.61 4.61 4.91 4.91 4.97 4.97 5.28 5.28
0.5 of the way from D to B: -0.75 -0.75 -0.49 -0.49 -0.34 -0.34 -0.31 -0.31 4.53 4.53 4.68 4.68 4.83 4.83 5.11 5.11
0.5 of the way from B to Γ: -0.94 -0.91 -0.61 -0.42 -0.31 -0.23 -0.22 -0.12 4.52 4.67 4.68 4.77 4.78 4.92 5.00 5.28
0.5 of the way from Γ to A: -0.94 -0.91 -0.61 -0.42 -0.31 -0.23 -0.22 -0.12 4.52 4.67 4.68 4.77 4.78 4.92 4.99 5.28
0.5 of the way from A to E: -0.75 -0.75 -0.49 -0.49 -0.35 -0.35 -0.31 -0.31 4.53 4.53 4.68 4.68 4.83 4.83 5.11 5.11
0.5 of the way from E to Z: -0.53 -0.53 -0.45 -0.45 -0.42 -0.42 -0.16 -0.16 4.61 4.61 4.91 4.91 4.97 4.97 5.28 5.28
0.5 of the way from Z to C_2: -0.54 -0.54 -0.43 -0.43 -0.34 -0.34 -0.01 -0.01 4.75 4.75 4.86 4.86 5.26 5.26 5.33 5.33
0.5 of the way from C_2 to Y_2: -0.66 -0.55 -0.50 -0.38 -0.37 -0.23 0.00 0.01 4.48 4.84 4.85 4.92 5.15 5.16 5.26 5.28
0.5 of the way from Y_2 to Γ: -0.83 -0.81 -0.60 -0.49 -0.29 -0.18 -0.01 -0.01 4.36 4.80 4.87 4.89 4.99 5.04 5.25 5.27
The density of states per eV and atom, smeared by 0.1 eV, against the energy in eV from the valence top. An orbital's share counts only what lies in the atoms' spheres. Energies with no states are left out. Columns: total, B s, B p, O p, Cl p, Zr d.
-8.0: 0.03 0.00 0.00 0.01 0.00 0.00
-7.8: 0.14 0.02 0.00 0.08 0.00 0.01
-7.6: 0.15 0.03 0.00 0.08 0.00 0.01
-7.4: 0.26 0.04 0.01 0.14 0.00 0.01
-7.2: 0.07 0.01 0.00 0.04 0.00 0.00
-7.0: 0.17 0.03 0.00 0.09 0.00 0.00
-6.8: 0.19 0.03 0.01 0.10 0.00 0.00
-6.6: 0.44 0.07 0.02 0.24 0.00 0.01
-6.4: 0.29 0.03 0.02 0.16 0.00 0.01
-6.2: 0.47 0.02 0.05 0.27 0.00 0.01
-6.0: 0.36 0.01 0.05 0.21 0.00 0.01
-5.8: 0.39 0.01 0.05 0.22 0.00 0.01
-5.6: 0.73 0.01 0.10 0.43 0.00 0.03
-5.4: 0.71 0.01 0.09 0.40 0.00 0.02
-5.2: 0.62 0.01 0.08 0.34 0.00 0.02
-5.0: 0.32 0.00 0.04 0.18 0.00 0.01
-4.8: 0.32 0.00 0.05 0.19 0.00 0.01
-4.6: 0.15 0.00 0.03 0.09 0.00 0.00
-4.4: 0.02 0.00 0.00 0.01 0.00 0.00
-4.0: 0.18 0.00 0.01 0.11 0.00 0.01
-3.8: 0.41 0.00 0.03 0.24 0.00 0.02
-3.6: 0.60 0.00 0.02 0.34 0.01 0.03
-3.4: 0.59 0.00 0.02 0.34 0.01 0.03
-3.2: 0.71 0.00 0.02 0.42 0.01 0.04
-3.0: 0.73 0.00 0.02 0.44 0.01 0.05
-2.8: 0.43 0.00 0.01 0.27 0.01 0.02
-2.6: 0.55 0.00 0.01 0.34 0.01 0.03
-2.4: 0.39 0.00 0.00 0.23 0.02 0.02
-2.2: 0.70 0.00 0.00 0.39 0.04 0.03
-2.0: 0.73 0.00 0.00 0.41 0.04 0.02
-1.8: 0.62 0.00 0.00 0.31 0.06 0.02
-1.6: 1.09 0.00 0.01 0.40 0.19 0.03
-1.4: 0.95 0.00 0.00 0.37 0.17 0.02
-1.2: 0.95 0.00 0.00 0.50 0.10 0.02
-1.0: 0.82 0.00 0.00 0.45 0.08 0.02
-0.8: 0.63 0.00 0.00 0.24 0.12 0.01
-0.6: 0.87 0.00 0.00 0.23 0.23 0.02
-0.4: 1.18 0.00 0.00 0.17 0.38 0.02
-0.2: 0.74 0.00 0.00 0.08 0.26 0.01
0.0: 0.28 0.00 0.00 0.04 0.10 0.00
0.2: 0.02 0.00 0.00 0.00 0.01 0.00
4.2: 0.01 0.00 0.00 0.00 0.00 0.01
4.4: 0.19 0.00 0.01 0.01 0.01 0.09
4.6: 0.70 0.00 0.02 0.03 0.03 0.36
4.8: 0.82 0.00 0.02 0.04 0.03 0.44
5.0: 0.83 0.00 0.01 0.05 0.03 0.45
5.2: 0.56 0.00 0.01 0.04 0.02 0.31
5.4: 0.21 0.00 0.00 0.01 0.01 0.12
5.8: 0.04 0.00 0.00 0.00 0.00 0.02
6.0: 0.23 0.00 0.01 0.02 0.00 0.13
6.2: 0.53 0.00 0.02 0.04 0.00 0.30
6.4: 0.37 0.00 0.02 0.03 0.00 0.19
6.6: 0.37 0.00 0.02 0.03 0.00 0.18
6.8: 0.65 0.01 0.03 0.05 0.01 0.31
7.0: 0.73 0.01 0.03 0.06 0.01 0.33
7.2: 0.62 0.01 0.05 0.06 0.01 0.25
7.4: 0.63 0.00 0.05 0.09 0.01 0.26
7.6: 0.55 0.00 0.02 0.08 0.01 0.27
7.8: 0.42 0.00 0.02 0.06 0.01 0.22
8.0: 0.24 0.00 0.02 0.03 0.00 0.09
8.2: 0.23 0.00 0.02 0.04 0.00 0.06
8.4: 0.30 0.00 0.03 0.06 0.01 0.07
8.6: 0.30 0.00 0.03 0.06 0.01 0.06
8.8: 0.36 0.00 0.03 0.07 0.01 0.08
9.0: 0.20 0.00 0.02 0.04 0.01 0.04
9.2: 0.22 0.00 0.02 0.04 0.00 0.03
9.4: 0.23 0.00 0.02 0.04 0.00 0.03
9.6: 0.15 0.00 0.01 0.02 0.00 0.02
9.8: 0.22 0.00 0.01 0.02 0.01 0.02

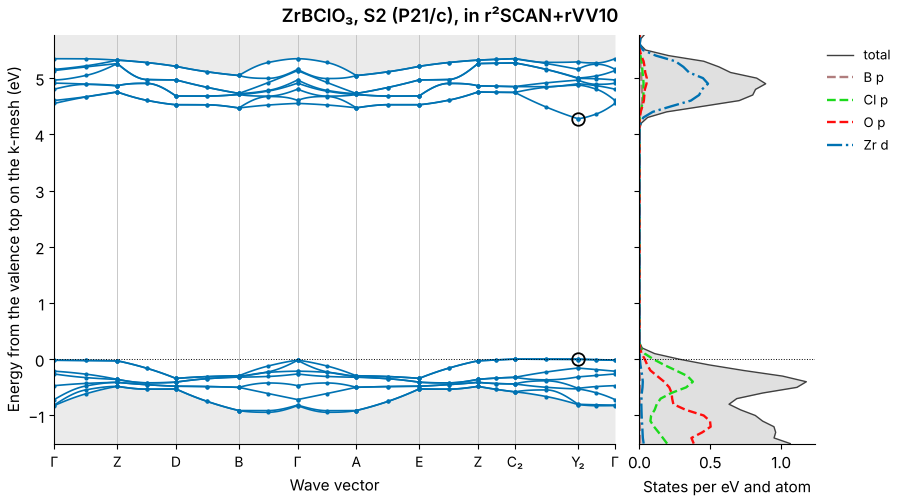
Bands and density of states of S2, in its cell of 24 atoms. The gap is 4.27 eV and direct. The valence top lies at Y₂ with most weight on Cl p, and the conduction bottom at Y₂ with most on Zr d. Dots are calculated levels and lines join them in order of energy; only 16 bands round the valence top were kept, and any others lie in the grey areas. Rings mark the band edges.

S3, an ordered state, has 24 atoms in the cell that was calculated.
Its relaxation, from the learned potential's structure, with the volume in Å³/atom, the pressure in GPa, the largest force in eV/Å and the energy in meV/atom above the last step's:
13.527 +1.23 0.269 +0.92
13.799 -0.16 0.233 +1.75
13.550 -0.12 0.059 +0.18
13.586 -0.07 0.055 +0.07
13.577 +0.01 0.006 0.00
Relaxed:
P212121; a 5.741, b 7.112, c 7.982, α 90.0, β 90.0, γ 90.0
Zr 4a 0.946 0.241 0.301
B 4a 0.763 0.025 0.982
Cl 4a 0.180 0.971 0.707
O 4a 0.808 0.833 0.007
O 4a 0.162 0.666 0.424
O 4a 0.623 0.049 0.843
Zr has 7 Cl/O at 1.97–2.72 Å; B has 3 O at 1.33–1.40 Å.
By those neighbours, the Zr polyhedra share corners and edges with one another and form a three-dimensional network; no two B share an anion. All the bonds between cations and anions together form a three-dimensional network.

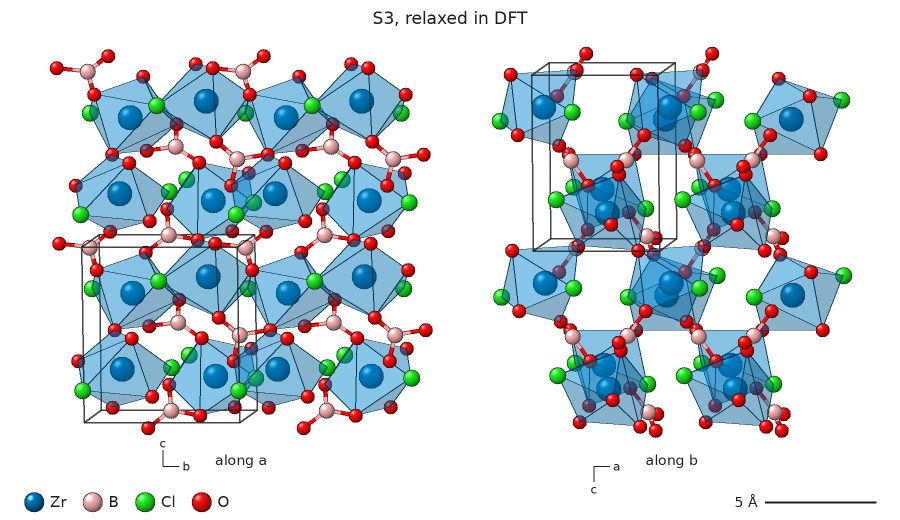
S3, relaxed in DFT, seen along a (left) and along b (right), with its conventional cell outlined. Polyhedra are drawn round Zr.

Volume 13.58 Å³/atom. Energy +16.4 meV/atom above DFT's lowest, where the learned potential had +21.9 above its own lowest of these.
On the final k-mesh, 4×3×3, the largest force is 0.009 eV/Å.
The gap is 4.38 eV, and the smallest direct one 4.58 eV.
The valence top lies at S, and is 74% O p and 22% Cl p, 2-fold degenerate or nearly so. Its inverse masses along x, y and z, as a mean over those bands, are 0.05, 0.49 and 0.33 per electron mass.
The conduction bottom lies at Γ, and is 91% Zr d and 4% O p. Its inverse masses along x, y and z are 0.43, 0.80 and 0.32 per electron mass.
The relaxation and the bands in r²SCAN+rVV10 took 625 s on 60 CPU cores (Intel(R) Xeon(R) Processor).
In our DFT code, on that code's own k-mesh, r²SCAN without rVV10 gives a gap of 4.44 eV and the hybrid with 28.8% exact exchange 6.98 eV. That share is 1/ε∞, with ε∞ = 3.47 from r²SCAN's linear response for S1, since this one's own ε∞ wasn't calculated. Adding the shift gives 6.92 eV.
The bands nearest the valence top, in eV from it:
Γ: -0.61 -0.46 -0.40 -0.32 -0.31 -0.28 -0.26 -0.15 4.42 4.86 4.88 4.96 5.19 5.30 5.35 5.56
X: -0.76 -0.76 -0.58 -0.58 -0.31 -0.31 -0.16 -0.16 4.69 4.69 4.97 4.97 5.08 5.08 5.38 5.38
S: -0.72 -0.72 -0.58 -0.58 -0.28 -0.28 0.04 0.04 4.80 4.80 4.88 4.88 5.12 5.12 5.29 5.29
Y: -0.52 -0.52 -0.51 -0.51 -0.27 -0.27 -0.01 -0.01 4.83 4.83 4.89 4.89 5.07 5.07 5.45 5.45
Z: -0.76 -0.76 -0.54 -0.54 -0.14 -0.14 -0.10 -0.10 4.59 4.59 4.90 4.90 5.20 5.20 5.50 5.50
U: -0.74 -0.74 -0.55 -0.55 -0.33 -0.33 -0.10 -0.10 4.73 4.73 4.87 4.87 5.29 5.29 5.30 5.30
R: -0.62 -0.62 -0.62 -0.62 -0.13 -0.13 -0.13 -0.13 4.92 4.92 4.92 4.92 5.16 5.16 5.16 5.16
T: -0.63 -0.63 -0.47 -0.47 -0.21 -0.21 -0.15 -0.15 4.71 4.71 5.01 5.01 5.06 5.06 5.55 5.55
0.5 of the way from Γ to X: -0.67 -0.59 -0.50 -0.47 -0.35 -0.20 -0.20 -0.17 4.53 4.81 4.86 4.97 5.15 5.24 5.26 5.55
0.5 of the way from X to S: -0.71 -0.71 -0.57 -0.57 -0.30 -0.30 -0.04 -0.04 4.72 4.72 4.97 4.97 5.06 5.06 5.36 5.36
0.5 of the way from S to Y: -0.61 -0.61 -0.53 -0.53 -0.27 -0.27 0.02 0.02 4.80 4.80 4.92 4.92 5.06 5.06 5.41 5.41
0.5 of the way from Y to Γ: -0.62 -0.60 -0.44 -0.41 -0.28 -0.25 -0.15 -0.07 4.56 4.84 4.85 4.98 5.16 5.24 5.33 5.53
0.5 of the way from Γ to Z: -0.67 -0.57 -0.53 -0.49 -0.27 -0.17 -0.14 -0.11 4.47 4.78 4.85 4.94 5.22 5.25 5.38 5.54
0.5 of the way from Z to U: -0.77 -0.77 -0.57 -0.57 -0.23 -0.23 -0.11 -0.11 4.67 4.67 4.87 4.87 5.18 5.18 5.46 5.46
0.5 of the way from U to R: -0.75 -0.75 -0.52 -0.52 -0.26 -0.26 -0.09 -0.09 4.82 4.82 4.89 4.89 5.23 5.23 5.23 5.23
0.5 of the way from R to T: -0.63 -0.63 -0.53 -0.53 -0.16 -0.16 -0.14 -0.14 4.82 4.82 4.99 4.99 5.02 5.02 5.46 5.46
0.5 of the way from T to Z: -0.68 -0.68 -0.60 -0.60 -0.20 -0.20 -0.08 -0.08 4.65 4.65 4.92 4.92 5.15 5.15 5.54 5.54
0.5 of the way from X to U: -0.74 -0.74 -0.46 -0.46 -0.40 -0.40 -0.12 -0.12 4.69 4.69 4.93 4.93 5.17 5.17 5.36 5.36
0.5 of the way from Y to T: -0.61 -0.61 -0.42 -0.42 -0.29 -0.29 -0.06 -0.06 4.77 4.77 4.93 4.93 5.06 5.06 5.54 5.54
0.5 of the way from S to R: -0.71 -0.71 -0.54 -0.54 -0.25 -0.25 -0.01 -0.01 4.87 4.87 4.90 4.90 5.11 5.11 5.26 5.26
The density of states per eV and atom, smeared by 0.1 eV, against the energy in eV from the valence top. An orbital's share counts only what lies in the atoms' spheres. Energies with no states are left out. Columns: total, B s, B p, O p, Cl p, Zr d.
-6.8: 0.03 0.00 0.00 0.01 0.00 0.00
-6.6: 0.42 0.06 0.01 0.22 0.00 0.02
-6.4: 0.71 0.10 0.02 0.38 0.00 0.03
-6.2: 0.47 0.06 0.02 0.25 0.00 0.02
-6.0: 0.04 0.01 0.00 0.02 0.00 0.00
-5.8: 0.02 0.00 0.00 0.01 0.00 0.00
-5.6: 0.34 0.02 0.04 0.20 0.00 0.02
-5.4: 0.51 0.02 0.06 0.29 0.00 0.03
-5.2: 0.59 0.02 0.07 0.34 0.00 0.03
-5.0: 0.34 0.01 0.04 0.19 0.00 0.01
-4.8: 0.68 0.01 0.08 0.38 0.01 0.02
-4.6: 0.63 0.01 0.08 0.36 0.01 0.02
-4.4: 0.37 0.00 0.05 0.20 0.01 0.01
-4.2: 0.32 0.00 0.03 0.15 0.01 0.01
-4.0: 0.41 0.00 0.04 0.19 0.01 0.01
-3.8: 0.34 0.00 0.03 0.16 0.01 0.01
-3.6: 0.31 0.00 0.03 0.15 0.01 0.01
-3.4: 0.23 0.00 0.01 0.12 0.01 0.01
-3.2: 0.46 0.00 0.01 0.24 0.02 0.02
-3.0: 0.63 0.00 0.02 0.31 0.04 0.03
-2.8: 0.61 0.00 0.01 0.28 0.05 0.03
-2.6: 0.60 0.00 0.01 0.28 0.05 0.03
-2.4: 0.69 0.00 0.01 0.31 0.07 0.04
-2.2: 0.70 0.00 0.01 0.31 0.08 0.04
-2.0: 0.86 0.00 0.01 0.32 0.13 0.04
-1.8: 0.96 0.00 0.01 0.40 0.13 0.04
-1.6: 0.97 0.00 0.01 0.41 0.14 0.03
-1.4: 0.86 0.00 0.01 0.35 0.13 0.02
-1.2: 0.89 0.00 0.01 0.36 0.15 0.02
-1.0: 1.04 0.00 0.01 0.44 0.18 0.02
-0.8: 0.94 0.00 0.01 0.43 0.14 0.02
-0.6: 0.94 0.00 0.01 0.46 0.14 0.01
-0.4: 0.74 0.00 0.00 0.36 0.12 0.01
-0.2: 0.82 0.00 0.00 0.40 0.13 0.01
0.0: 0.50 0.00 0.00 0.26 0.07 0.01
0.2: 0.02 0.00 0.00 0.01 0.00 0.00
4.4: 0.04 0.00 0.00 0.00 0.00 0.02
4.6: 0.27 0.00 0.00 0.01 0.00 0.15
4.8: 0.82 0.00 0.01 0.05 0.01 0.45
5.0: 0.83 0.00 0.01 0.06 0.01 0.44
5.2: 0.64 0.00 0.01 0.05 0.01 0.34
5.4: 0.50 0.00 0.01 0.05 0.00 0.27
5.6: 0.26 0.00 0.00 0.02 0.00 0.14
5.8: 0.36 0.00 0.01 0.02 0.01 0.20
6.0: 0.63 0.00 0.01 0.03 0.02 0.35
6.2: 0.70 0.00 0.01 0.04 0.03 0.39
6.4: 0.75 0.00 0.01 0.05 0.03 0.40
6.6: 0.54 0.00 0.01 0.05 0.02 0.28
6.8: 0.25 0.00 0.01 0.03 0.01 0.13
7.0: 0.07 0.00 0.00 0.01 0.00 0.04
7.2: 0.01 0.00 0.00 0.00 0.00 0.01
7.6: 0.01 0.00 0.00 0.00 0.00 0.00
7.8: 0.02 0.00 0.00 0.00 0.00 0.00
8.0: 0.11 0.00 0.00 0.01 0.00 0.04
8.2: 0.42 0.01 0.03 0.04 0.00 0.17
8.4: 0.49 0.00 0.04 0.05 0.01 0.18
8.6: 0.54 0.00 0.06 0.08 0.01 0.18
8.8: 0.24 0.00 0.03 0.04 0.00 0.07
9.0: 0.13 0.00 0.01 0.02 0.00 0.02
9.2: 0.24 0.00 0.03 0.04 0.00 0.03
9.4: 0.58 0.00 0.10 0.10 0.01 0.09
9.6: 0.47 0.00 0.07 0.09 0.01 0.08
9.8: 0.48 0.00 0.06 0.09 0.01 0.10
10.0: 0.39 0.00 0.04 0.06 0.01 0.07
10.2: 0.18 0.00 0.01 0.02 0.01 0.02
10.4: 0.41 0.00 0.01 0.04 0.01 0.03
10.6: 0.20 0.00 0.01 0.02 0.01 0.01
10.8: 0.24 0.00 0.01 0.02 0.01 0.01
11.0: 0.37 0.00 0.01 0.03 0.01 0.02
11.2: 0.56 0.00 0.01 0.03 0.02 0.03
11.4: 0.49 0.00 0.01 0.03 0.01 0.03
11.6: 0.32 0.00 0.01 0.02 0.01 0.02
11.8: 0.33 0.00 0.01 0.02 0.01 0.02
12.0: 0.45 0.00 0.01 0.03 0.01 0.02
12.2: 0.35 0.00 0.01 0.02 0.01 0.02
12.4: 0.25 0.00 0.01 0.02 0.01 0.01
12.6: 0.25 0.00 0.01 0.02 0.01 0.01
12.8: 0.33 0.00 0.01 0.02 0.01 0.02

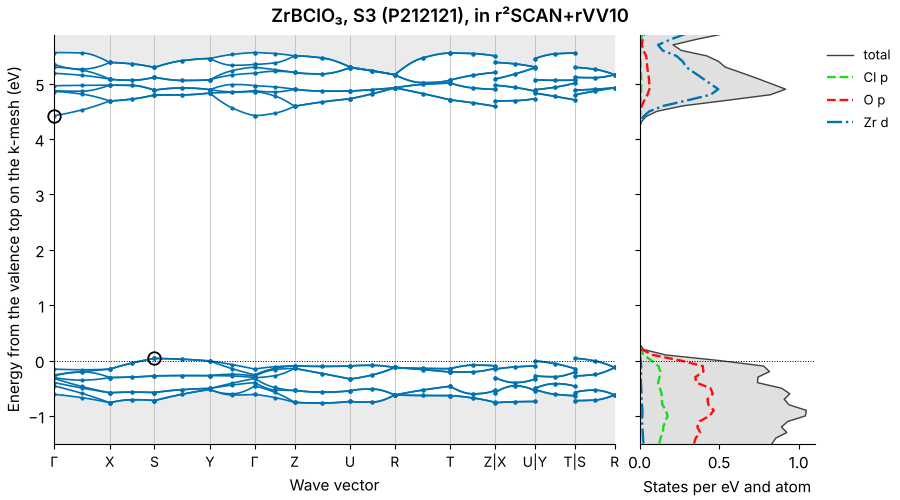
Bands and density of states of S3, in its cell of 24 atoms. The gap is 4.38 eV and indirect. The valence top lies at S with most weight on O p, and the conduction bottom at Γ with most on Zr d. Dots are calculated levels and lines join them in order of energy; only 16 bands round the valence top were kept, and any others lie in the grey areas. Rings mark the band edges.

S4, an ordered state, has 24 atoms in the cell that was calculated.
Its relaxation, from the learned potential's structure, with the volume in Å³/atom, the pressure in GPa, the largest force in eV/Å and the energy in meV/atom above the last step's:
11.429 +1.85 0.199 +0.91
11.537 -0.03 0.028 0.00
Relaxed:
P21/c; a 5.581, b 9.525, c 5.918, α 90.0, β 118.3, γ 90.0
Zr 4e 0.249 0.638 0.579
B 4e 0.765 0.823 0.652
Cl 4e 0.290 0.007 0.722
O 4e 0.505 0.781 0.481
O 4e 0.004 0.750 0.713
O 4e 0.171 0.436 0.684
Zr has 8 Cl/O at 2.13–2.63 Å; B has 3 O at 1.37–1.39 Å.
By those neighbours, the Zr polyhedra share edges with one another and form a three-dimensional network; no two B share an anion. All the bonds between cations and anions together form a three-dimensional network.

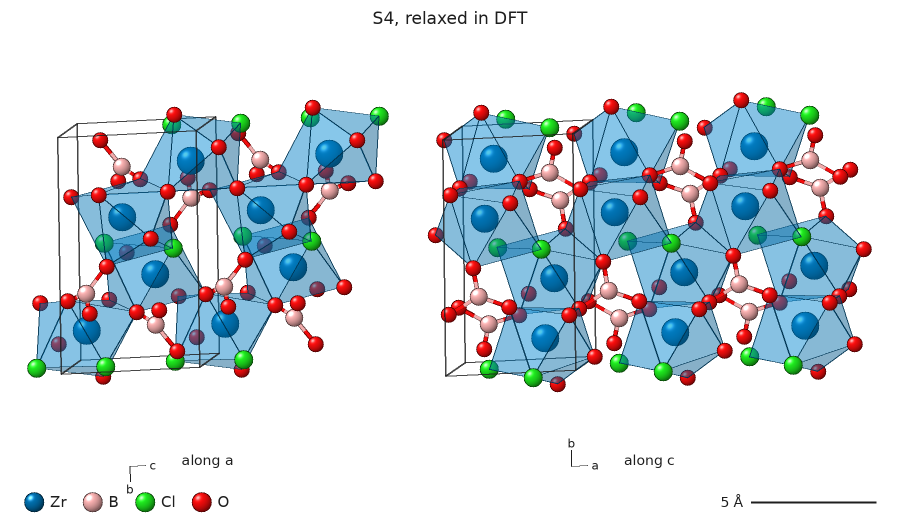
S4, relaxed in DFT, seen along a (left) and along c (right), with its conventional cell outlined. Polyhedra are drawn round Zr.

Volume 11.54 Å³/atom. Energy +17.2 meV/atom above DFT's lowest, where the learned potential had +23.9 above its own lowest of these.
On the final k-mesh, 5×5×3, the largest force is 0.028 eV/Å.
The gap is 3.87 eV, and direct.
The valence top lies at Γ, and is 67% Cl p, 28% O p and 3% Zr d. Its inverse masses along x, y and z are 0.77, 0.17 and 1.23 per electron mass.
The conduction bottom lies at Γ, and is 84% Zr d, 8% B p and 3% O p. Its inverse masses along x, y and z are 0.54, 0.42 and 0.50 per electron mass.
The relaxation and the bands in r²SCAN+rVV10 took 388 s on 60 CPU cores (AMD EPYC).
In our DFT code, on that code's own k-mesh, r²SCAN without rVV10 gives a gap of 3.88 eV and the hybrid with 28.8% exact exchange 6.21 eV. That share is 1/ε∞, with ε∞ = 3.47 from r²SCAN's linear response for S1, since this one's own ε∞ wasn't calculated. Adding the shift gives 6.20 eV.
The bands nearest the valence top, in eV from it:
Γ: -1.10 -0.86 -0.77 -0.54 -0.41 -0.41 -0.06 0.00 3.87 4.29 4.30 4.54 4.64 4.86 5.05 5.07
Z: -1.13 -1.13 -0.61 -0.61 -0.47 -0.47 -0.03 -0.03 4.05 4.05 4.46 4.46 4.78 4.78 4.90 4.90
D: -1.41 -1.41 -1.15 -1.15 -0.48 -0.48 -0.42 -0.42 4.29 4.29 4.35 4.35 4.95 4.95 5.22 5.22
B: -1.35 -1.35 -1.17 -1.17 -0.72 -0.72 -0.30 -0.30 4.06 4.06 4.55 4.55 4.98 4.98 5.17 5.17
A: -1.25 -1.25 -0.84 -0.84 -0.73 -0.73 -0.15 -0.15 4.15 4.15 4.60 4.60 4.64 4.64 5.14 5.14
E: -1.46 -1.46 -0.68 -0.68 -0.68 -0.68 -0.15 -0.15 4.25 4.25 4.49 4.49 4.75 4.75 5.09 5.09
C_2: -1.20 -1.20 -1.00 -1.00 -0.73 -0.73 -0.60 -0.60 4.17 4.17 4.64 4.64 4.91 4.91 4.95 4.95
Y_2: -1.27 -1.23 -1.19 -1.01 -0.99 -0.84 -0.59 -0.42 4.09 4.20 4.59 4.66 4.79 5.05 5.07 5.16
0.5 of the way from Γ to Z: -1.11 -1.00 -0.77 -0.51 -0.46 -0.44 -0.05 -0.01 3.92 4.21 4.37 4.51 4.65 4.86 4.93 5.06
0.5 of the way from Z to D: -1.20 -1.20 -0.77 -0.77 -0.47 -0.47 -0.35 -0.35 4.16 4.16 4.40 4.40 4.88 4.88 5.05 5.05
0.5 of the way from D to B: -1.35 -1.35 -1.16 -1.16 -0.63 -0.63 -0.33 -0.33 4.13 4.13 4.51 4.51 4.96 4.96 5.18 5.18
0.5 of the way from B to Γ: -1.28 -0.99 -0.95 -0.77 -0.52 -0.48 -0.36 -0.24 3.99 4.16 4.40 4.60 4.72 4.94 5.04 5.24
0.5 of the way from Γ to A: -1.28 -1.09 -0.84 -0.83 -0.57 -0.50 -0.10 -0.09 4.07 4.25 4.31 4.62 4.64 4.87 5.00 5.10
0.5 of the way from A to E: -1.33 -1.33 -0.80 -0.80 -0.67 -0.67 -0.15 -0.15 4.19 4.19 4.55 4.55 4.70 4.70 5.12 5.12
0.5 of the way from E to Z: -1.25 -1.25 -0.75 -0.75 -0.50 -0.50 -0.09 -0.09 4.18 4.18 4.47 4.47 4.71 4.71 5.04 5.04
0.5 of the way from Z to C_2: -1.17 -1.17 -0.77 -0.77 -0.65 -0.65 -0.45 -0.45 4.10 4.10 4.54 4.54 4.76 4.76 5.07 5.07
0.5 of the way from C_2 to Y_2: -1.25 -1.22 -0.99 -0.97 -0.92 -0.82 -0.59 -0.48 4.12 4.20 4.62 4.65 4.82 4.98 5.01 5.04
0.5 of the way from Y_2 to Γ: -1.13 -1.10 -0.87 -0.71 -0.65 -0.58 -0.57 -0.36 3.94 4.25 4.35 4.72 4.75 4.93 4.95 5.17
The density of states per eV and atom, smeared by 0.1 eV, against the energy in eV from the valence top. An orbital's share counts only what lies in the atoms' spheres. Energies with no states are left out. Columns: total, B s, B p, O p, Cl p, Zr d.
-8.0: 0.06 0.01 0.00 0.03 0.00 0.00
-7.8: 0.25 0.04 0.00 0.13 0.00 0.01
-7.6: 0.36 0.06 0.01 0.19 0.00 0.01
-7.4: 0.14 0.02 0.01 0.08 0.00 0.01
-7.2: 0.14 0.02 0.01 0.07 0.00 0.00
-7.0: 0.32 0.04 0.01 0.17 0.00 0.01
-6.8: 0.26 0.03 0.01 0.14 0.00 0.01
-6.6: 0.20 0.02 0.02 0.11 0.00 0.01
-6.4: 0.54 0.01 0.07 0.29 0.01 0.02
-6.2: 0.81 0.02 0.10 0.45 0.01 0.03
-6.0: 0.28 0.01 0.03 0.16 0.00 0.01
-5.8: 0.26 0.01 0.03 0.13 0.01 0.01
-5.6: 0.54 0.01 0.05 0.26 0.02 0.02
-5.4: 0.51 0.01 0.06 0.26 0.01 0.02
-5.2: 0.57 0.01 0.06 0.29 0.02 0.02
-5.0: 0.67 0.01 0.08 0.34 0.02 0.02
-4.8: 0.42 0.00 0.05 0.21 0.02 0.01
-4.6: 0.23 0.00 0.03 0.11 0.01 0.01
-4.4: 0.16 0.00 0.01 0.07 0.01 0.01
-4.2: 0.29 0.00 0.01 0.11 0.03 0.01
-4.0: 0.41 0.00 0.01 0.17 0.04 0.02
-3.8: 0.49 0.00 0.01 0.22 0.04 0.02
-3.6: 0.64 0.00 0.01 0.29 0.06 0.03
-3.4: 0.64 0.00 0.01 0.31 0.05 0.03
-3.2: 0.79 0.00 0.01 0.39 0.06 0.04
-3.0: 0.77 0.00 0.01 0.39 0.06 0.04
-2.8: 0.80 0.00 0.01 0.40 0.07 0.03
-2.6: 0.65 0.00 0.01 0.32 0.06 0.02
-2.4: 0.62 0.00 0.01 0.31 0.06 0.02
-2.2: 0.57 0.00 0.01 0.28 0.06 0.02
-2.0: 0.68 0.00 0.01 0.33 0.08 0.02
-1.8: 0.81 0.00 0.01 0.41 0.09 0.02
-1.6: 0.82 0.00 0.01 0.44 0.09 0.02
-1.4: 1.00 0.00 0.01 0.53 0.12 0.02
-1.2: 0.80 0.00 0.00 0.41 0.11 0.02
-1.0: 0.42 0.00 0.00 0.18 0.08 0.01
-0.8: 0.52 0.00 0.00 0.17 0.13 0.01
-0.6: 0.71 0.00 0.00 0.21 0.20 0.01
-0.4: 0.57 0.00 0.00 0.15 0.17 0.01
-0.2: 0.19 0.00 0.00 0.04 0.06 0.00
0.0: 0.09 0.00 0.00 0.01 0.03 0.00
3.8: 0.03 0.00 0.00 0.00 0.00 0.02
4.0: 0.26 0.00 0.01 0.01 0.00 0.15
4.2: 0.49 0.00 0.01 0.03 0.00 0.27
4.4: 0.42 0.00 0.01 0.04 0.00 0.23
4.6: 0.52 0.00 0.01 0.05 0.01 0.28
4.8: 0.59 0.00 0.01 0.03 0.01 0.33
5.0: 0.67 0.00 0.01 0.04 0.01 0.38
5.2: 0.79 0.00 0.01 0.04 0.02 0.44
5.4: 0.63 0.00 0.02 0.04 0.01 0.35
5.6: 0.46 0.00 0.01 0.03 0.01 0.25
5.8: 0.35 0.00 0.01 0.03 0.01 0.19
6.0: 0.54 0.00 0.02 0.04 0.02 0.29
6.2: 0.40 0.00 0.02 0.05 0.01 0.21
6.4: 0.57 0.00 0.02 0.08 0.01 0.30
6.6: 0.63 0.00 0.02 0.09 0.01 0.33
6.8: 0.59 0.00 0.02 0.08 0.01 0.32
7.0: 0.34 0.00 0.01 0.05 0.01 0.20
7.2: 0.05 0.00 0.00 0.01 0.00 0.03
7.6: 0.01 0.00 0.00 0.00 0.00 0.00
7.8: 0.04 0.00 0.01 0.01 0.00 0.00
8.0: 0.16 0.00 0.03 0.03 0.00 0.02
8.2: 0.36 0.00 0.09 0.06 0.01 0.04
8.4: 0.40 0.00 0.09 0.07 0.01 0.05
8.6: 0.26 0.00 0.06 0.05 0.00 0.03
8.8: 0.17 0.00 0.04 0.03 0.00 0.02
9.0: 0.20 0.00 0.05 0.04 0.00 0.02
9.2: 0.13 0.00 0.03 0.02 0.00 0.01
9.4: 0.15 0.00 0.02 0.02 0.00 0.02
9.6: 0.15 0.00 0.01 0.02 0.01 0.01
9.8: 0.06 0.00 0.00 0.00 0.00 0.00
10.0: 0.15 0.00 0.00 0.01 0.00 0.01
10.2: 0.25 0.00 0.01 0.02 0.01 0.01
10.4: 0.28 0.00 0.01 0.02 0.01 0.01
10.6: 0.34 0.00 0.01 0.03 0.01 0.01
10.8: 0.33 0.00 0.01 0.03 0.01 0.01
11.0: 0.38 0.01 0.01 0.04 0.01 0.02
11.2: 0.39 0.01 0.01 0.04 0.01 0.02
11.4: 0.30 0.00 0.01 0.03 0.01 0.02
11.6: 0.26 0.00 0.01 0.02 0.00 0.01
11.8: 0.26 0.00 0.00 0.02 0.00 0.02
12.0: 0.32 0.00 0.00 0.02 0.00 0.02
12.2: 0.42 0.00 0.01 0.03 0.01 0.03
12.4: 0.44 0.00 0.01 0.03 0.01 0.02
12.6: 0.36 0.00 0.01 0.03 0.01 0.02
12.8: 0.35 0.01 0.01 0.03 0.01 0.01

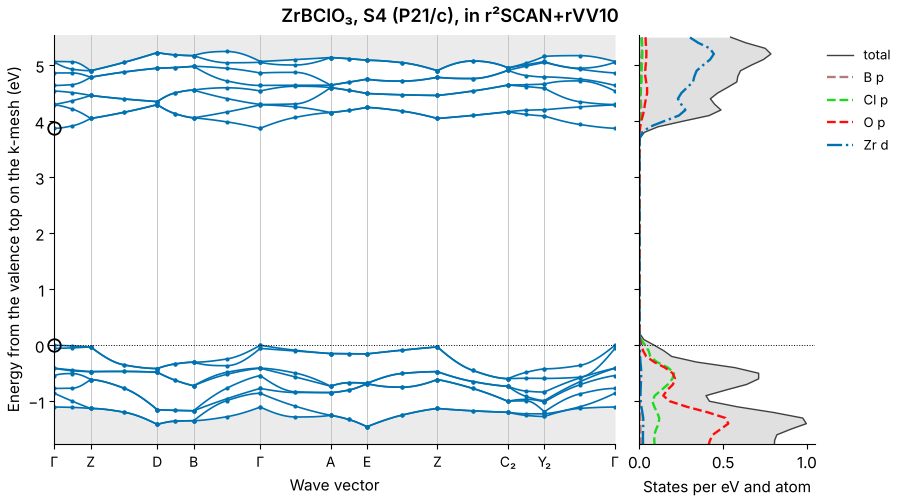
Bands and density of states of S4, in its cell of 24 atoms. The gap is 3.87 eV and direct. The valence top lies at Γ with most weight on Cl p, and the conduction bottom at Γ with most on Zr d. Dots are calculated levels and lines join them in order of energy; only 16 bands round the valence top were kept, and any others lie in the grey areas. Rings mark the band edges.
